# The electronic structure of CrGaS3O12, state by state

The nominal charges in CrGaS3O12 are Cr +3, Ga +3, S +6 and O -2. A search with a learned interatomic potential found its low states, of which a few were chosen to stand for the rest. The states were relaxed in DFT (VASP 6.6.1, r²SCAN+rVV10, PAW, a cutoff of 600 eV, no spin-orbit coupling and no U), keeping their symmetry. They were picked by the potential's energies, as the lowest states of the close polymorphs and of some unlike ones, with samples of the orderings, so some low states are left out. The relaxations used a coarser k-mesh than the final energies and bands. Spins started parallel, so other magnetic orders weren't tried here. A structure is given by its space group, its conventional cell in Å and degrees, and one atom of each site, with its Wyckoff position and fractional coordinates. Wave vectors and meshes refer to the primitive cell that was calculated, which isn't always the one printed. An atom's neighbours are those within 1.2 times the distance of its nearest, with each distance scaled by the two atoms' covalent radii, and any within the sum of those radii.

F1-1, one ordering of polymorph F1, has 34 atoms in the cell that was calculated.
Its relaxation, from the learned potential's structure, with the volume in Å³/atom, the pressure in GPa, the largest force in eV/Å and the energy in meV/atom above the last step's:
12.090 +1.88 0.324 +1.41
11.849 +2.95 0.305 +2.05
12.095 -0.59 0.074 +0.23
12.077 -0.33 0.056 +0.20
12.080 +0.08 0.028 0.00
Relaxed:
R-3; a 8.052, b 8.052, c 21.947, α 90.0, β 90.0, γ 120.0
Cr 6c 0.333 0.667 0.015
Ga 6c 0.667 0.333 0.190
S 18f 0.375 0.331 0.083
O 18f 0.199 0.991 0.192
O 18f 0.243 0.806 0.267
O 18f 0.791 0.958 0.089
O 18f 0.757 0.195 0.036
Cr has 6 O at 1.95–1.98 Å; Ga has 6 O at 1.95 Å; S has 4 O at 1.47–1.48 Å.
By those neighbours, no two Cr share an anion; no two Ga share an anion; no two S share an anion. All the bonds between cations and anions together form a three-dimensional network.

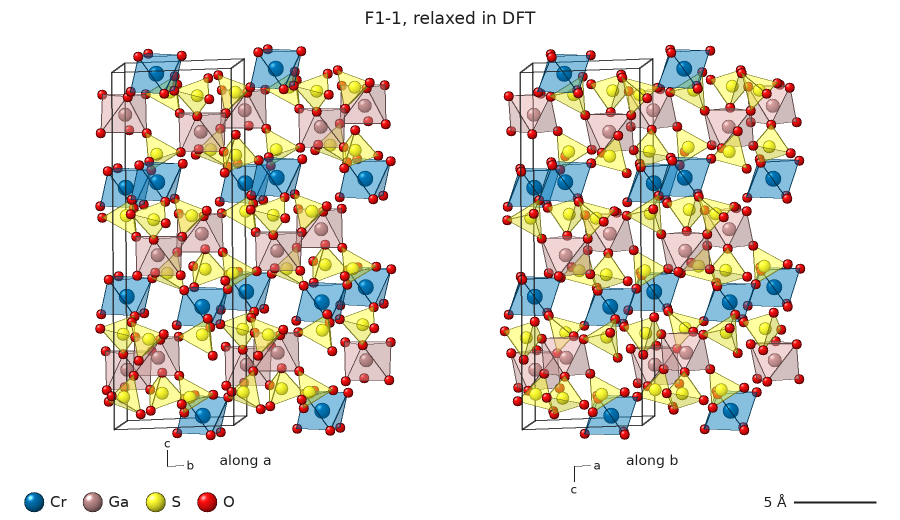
F1-1, relaxed in DFT, seen along a (left) and along b (right), with its conventional cell outlined. Polyhedra are drawn round Cr, Ga and S.

Volume 12.08 Å³/atom. Energy 0.0 meV/atom above DFT's lowest, where the learned potential had 0.0 above its own lowest of these.
On the final k-mesh, 4×4×3, the largest force is 0.029 eV/Å.
The gap is 3.28 eV, and direct to within 0.005 eV.
The valence top lies at k = (0.500, 0.000, 0.000) in the calculated cell's axes in the up spin, and is 67% Cr d and 32% O p. Its inverse masses along x, y and z are 0.18, 0.13 and 0.05 per electron mass.
The conduction bottom lies at k = (0.250, 0.250, 0.333) in the calculated cell's axes in the up spin, and is 77% Cr d, 12% O p and 4% O s. Its inverse masses along x, y and z are 0.08, 0.10 and 0.06 per electron mass.
The net moment's size is 6.00 μB for the 34 atoms, with Cr 2.67 in the atoms' spheres.
The relaxation and the bands in r²SCAN+rVV10 took 4085 s on 16 CPU cores (AMD EPYC).
The bands nearest the valence top, in eV from it, for the up spin:
Γ: -1.14 -1.14 -0.30 -0.30 -0.19 -0.18 -0.18 -0.08 3.36 3.36 3.41 3.41 5.17 5.62 7.51 8.29
T: -1.20 -1.15 -0.31 -0.31 -0.23 -0.19 -0.19 -0.06 3.31 3.31 3.39 3.39 5.49 5.71 7.51 8.04
H_2: -1.22 -1.17 -0.51 -0.38 -0.30 -0.07 -0.03 -0.02 3.28 3.33 3.35 3.42 5.74 5.78 7.90 8.16
H_0: -1.22 -1.17 -0.51 -0.38 -0.30 -0.07 -0.03 -0.02 3.28 3.33 3.35 3.42 5.74 5.78 7.90 8.16
L: -1.16 -1.14 -0.47 -0.39 -0.28 -0.08 -0.04 -0.01 3.30 3.34 3.40 3.41 5.64 5.66 7.65 8.15
S_0: -1.21 -1.16 -0.52 -0.36 -0.31 -0.06 -0.03 -0.01 3.28 3.32 3.37 3.42 5.73 5.77 7.85 8.14
S_2: -1.21 -1.16 -0.52 -0.36 -0.31 -0.06 -0.03 -0.01 3.28 3.32 3.37 3.42 5.73 5.77 7.85 8.14
F: -1.19 -1.17 -0.47 -0.43 -0.28 -0.07 -0.06 0.00 3.28 3.29 3.38 3.42 5.74 5.80 7.85 8.15
0.2 of the way from Γ to T: -1.13 -1.13 -0.31 -0.31 -0.19 -0.18 -0.18 -0.07 3.35 3.35 3.41 3.41 5.20 5.63 7.50 8.28
0.4 of the way from Γ to T: -1.13 -1.13 -0.31 -0.31 -0.21 -0.18 -0.18 -0.07 3.34 3.34 3.41 3.41 5.27 5.66 7.49 8.23
0.6 of the way from Γ to T: -1.14 -1.14 -0.31 -0.31 -0.22 -0.19 -0.19 -0.06 3.32 3.32 3.40 3.40 5.37 5.68 7.49 8.16
0.8 of the way from Γ to T: -1.17 -1.16 -0.31 -0.31 -0.23 -0.19 -0.19 -0.06 3.31 3.31 3.39 3.39 5.45 5.71 7.50 8.08
0.2 of the way from T to H_2: -1.19 -1.16 -0.33 -0.32 -0.25 -0.18 -0.16 -0.06 3.31 3.31 3.39 3.39 5.51 5.72 7.55 8.02
0.4 of the way from T to H_2: -1.19 -1.17 -0.37 -0.35 -0.26 -0.14 -0.11 -0.05 3.30 3.31 3.38 3.40 5.57 5.75 7.66 8.00
0.6 of the way from T to H_2: -1.20 -1.18 -0.42 -0.38 -0.27 -0.12 -0.07 -0.04 3.29 3.31 3.37 3.41 5.64 5.77 7.83 7.97
0.8 of the way from T to H_2: -1.21 -1.18 -0.47 -0.39 -0.28 -0.09 -0.04 -0.03 3.28 3.32 3.36 3.42 5.70 5.79 7.94 8.06
0.2 of the way from H_0 to L: -1.22 -1.16 -0.53 -0.36 -0.31 -0.06 -0.03 -0.02 3.28 3.34 3.35 3.42 5.73 5.75 7.84 8.12
0.4 of the way from H_0 to L: -1.21 -1.15 -0.52 -0.33 -0.33 -0.06 -0.03 -0.02 3.28 3.34 3.36 3.42 5.71 5.72 7.76 8.10
0.6 of the way from H_0 to L: -1.19 -1.15 -0.50 -0.35 -0.31 -0.07 -0.03 -0.02 3.29 3.34 3.37 3.42 5.68 5.69 7.70 8.10
0.8 of the way from H_0 to L: -1.17 -1.14 -0.48 -0.38 -0.29 -0.08 -0.03 -0.02 3.29 3.34 3.39 3.42 5.65 5.67 7.66 8.13
0.2 of the way from L to Γ: -1.16 -1.14 -0.45 -0.38 -0.28 -0.09 -0.04 -0.02 3.30 3.34 3.40 3.41 5.58 5.68 7.59 8.25
0.4 of the way from L to Γ: -1.16 -1.14 -0.42 -0.37 -0.26 -0.11 -0.06 -0.04 3.32 3.35 3.40 3.42 5.45 5.67 7.52 8.39
0.6 of the way from L to Γ: -1.15 -1.15 -0.37 -0.35 -0.25 -0.14 -0.09 -0.06 3.34 3.35 3.41 3.42 5.32 5.65 7.49 8.36
0.8 of the way from L to Γ: -1.14 -1.14 -0.33 -0.32 -0.22 -0.16 -0.13 -0.07 3.35 3.36 3.41 3.42 5.21 5.63 7.50 8.31
0.2 of the way from Γ to S_0: -1.15 -1.14 -0.34 -0.33 -0.23 -0.15 -0.12 -0.07 3.35 3.35 3.41 3.42 5.23 5.63 7.50 8.33
0.4 of the way from Γ to S_0: -1.18 -1.15 -0.40 -0.35 -0.26 -0.12 -0.07 -0.05 3.33 3.35 3.40 3.42 5.38 5.66 7.49 8.40
0.6 of the way from Γ to S_0: -1.19 -1.16 -0.47 -0.35 -0.29 -0.08 -0.04 -0.03 3.31 3.34 3.38 3.42 5.56 5.69 7.55 8.32
0.8 of the way from Γ to S_0: -1.20 -1.16 -0.52 -0.34 -0.33 -0.06 -0.03 -0.02 3.29 3.34 3.37 3.42 5.69 5.72 7.71 8.20
0.2 of the way from S_2 to F: -1.21 -1.16 -0.52 -0.38 -0.30 -0.06 -0.04 -0.01 3.28 3.31 3.37 3.42 5.74 5.78 7.87 8.15
0.4 of the way from S_2 to F: -1.20 -1.16 -0.51 -0.40 -0.29 -0.07 -0.05 0.00 3.28 3.30 3.38 3.42 5.74 5.79 7.87 8.16
0.6 of the way from S_2 to F: -1.20 -1.17 -0.49 -0.41 -0.29 -0.07 -0.05 0.00 3.28 3.29 3.38 3.42 5.74 5.80 7.86 8.15
0.8 of the way from S_2 to F: -1.19 -1.17 -0.48 -0.43 -0.28 -0.07 -0.05 0.00 3.28 3.29 3.38 3.42 5.74 5.80 7.85 8.15
0.2 of the way from F to Γ: -1.19 -1.16 -0.45 -0.43 -0.28 -0.08 -0.06 -0.01 3.28 3.30 3.38 3.42 5.68 5.78 7.71 8.25
0.4 of the way from F to Γ: -1.18 -1.15 -0.41 -0.40 -0.27 -0.10 -0.08 -0.03 3.30 3.32 3.39 3.42 5.53 5.73 7.56 8.31
0.6 of the way from F to Γ: -1.16 -1.14 -0.37 -0.35 -0.25 -0.12 -0.10 -0.05 3.33 3.34 3.40 3.42 5.36 5.67 7.50 8.34
0.8 of the way from F to Γ: -1.14 -1.13 -0.33 -0.32 -0.23 -0.16 -0.14 -0.07 3.35 3.35 3.41 3.42 5.22 5.63 7.50 8.31
The bands nearest the valence top, in eV from it, for the down spin:
Γ: -1.40 -1.40 -1.33 -1.29 -1.18 -1.18 -1.06 -1.06 3.92 3.92 3.95 3.95 4.00 4.04 4.63 4.63
T: -1.44 -1.22 -1.22 -1.20 -1.20 -1.10 -1.10 -1.09 3.92 3.92 3.96 3.96 3.98 4.00 4.56 4.56
H_2: -1.48 -1.34 -1.33 -1.30 -1.23 -1.17 -1.13 -1.08 3.75 3.87 3.92 4.04 4.07 4.07 4.51 4.57
H_0: -1.48 -1.34 -1.33 -1.30 -1.23 -1.17 -1.13 -1.08 3.75 3.87 3.92 4.04 4.07 4.07 4.51 4.57
L: -1.54 -1.48 -1.41 -1.26 -1.19 -1.12 -1.06 -1.06 3.80 3.83 3.95 4.03 4.06 4.09 4.55 4.61
S_0: -1.45 -1.37 -1.33 -1.31 -1.23 -1.18 -1.13 -1.07 3.74 3.88 3.91 4.05 4.06 4.09 4.52 4.55
S_2: -1.45 -1.37 -1.33 -1.31 -1.23 -1.18 -1.13 -1.07 3.74 3.88 3.91 4.05 4.06 4.09 4.52 4.55
F: -1.44 -1.35 -1.33 -1.27 -1.22 -1.20 -1.12 -1.09 3.79 3.82 3.94 4.01 4.05 4.11 4.49 4.50
0.2 of the way from Γ to T: -1.39 -1.39 -1.36 -1.25 -1.18 -1.18 -1.06 -1.06 3.92 3.92 3.95 3.95 4.00 4.03 4.62 4.62
0.4 of the way from Γ to T: -1.40 -1.35 -1.35 -1.19 -1.18 -1.18 -1.06 -1.06 3.92 3.92 3.95 3.95 4.00 4.02 4.60 4.60
0.6 of the way from Γ to T: -1.43 -1.31 -1.31 -1.18 -1.18 -1.14 -1.07 -1.07 3.92 3.92 3.96 3.96 3.99 4.00 4.58 4.58
0.8 of the way from Γ to T: -1.44 -1.26 -1.26 -1.18 -1.18 -1.11 -1.09 -1.09 3.92 3.92 3.96 3.96 3.98 4.00 4.57 4.57
0.2 of the way from T to H_2: -1.45 -1.23 -1.22 -1.20 -1.20 -1.10 -1.10 -1.09 3.90 3.91 3.96 3.97 4.00 4.00 4.55 4.56
0.4 of the way from T to H_2: -1.46 -1.27 -1.24 -1.22 -1.20 -1.12 -1.10 -1.09 3.86 3.88 3.95 3.99 4.02 4.03 4.53 4.56
0.6 of the way from T to H_2: -1.48 -1.30 -1.26 -1.24 -1.21 -1.14 -1.11 -1.09 3.82 3.87 3.94 4.01 4.04 4.05 4.51 4.57
0.8 of the way from T to H_2: -1.48 -1.33 -1.29 -1.26 -1.22 -1.16 -1.12 -1.09 3.78 3.87 3.93 4.03 4.06 4.06 4.50 4.57
0.2 of the way from H_0 to L: -1.46 -1.37 -1.33 -1.32 -1.22 -1.17 -1.12 -1.07 3.74 3.88 3.91 4.05 4.07 4.08 4.52 4.58
0.4 of the way from H_0 to L: -1.47 -1.41 -1.36 -1.31 -1.21 -1.16 -1.11 -1.06 3.74 3.90 3.90 4.05 4.07 4.08 4.53 4.59
0.6 of the way from H_0 to L: -1.49 -1.44 -1.39 -1.28 -1.20 -1.15 -1.09 -1.06 3.75 3.88 3.92 4.05 4.06 4.08 4.54 4.60
0.8 of the way from H_0 to L: -1.52 -1.47 -1.41 -1.26 -1.19 -1.13 -1.07 -1.06 3.78 3.85 3.94 4.04 4.06 4.09 4.55 4.61
0.2 of the way from L to Γ: -1.52 -1.47 -1.38 -1.27 -1.19 -1.12 -1.06 -1.06 3.81 3.83 3.95 4.02 4.05 4.09 4.56 4.61
0.4 of the way from L to Γ: -1.48 -1.43 -1.35 -1.29 -1.18 -1.13 -1.07 -1.06 3.83 3.85 3.96 4.01 4.04 4.08 4.58 4.61
0.6 of the way from L to Γ: -1.43 -1.40 -1.34 -1.32 -1.18 -1.14 -1.07 -1.06 3.87 3.88 3.96 3.99 4.02 4.06 4.60 4.62
0.8 of the way from L to Γ: -1.40 -1.39 -1.34 -1.31 -1.18 -1.17 -1.06 -1.06 3.90 3.90 3.96 3.97 4.01 4.05 4.62 4.63
0.2 of the way from Γ to S_0: -1.40 -1.39 -1.34 -1.32 -1.18 -1.16 -1.06 -1.06 3.89 3.90 3.96 3.98 4.01 4.05 4.62 4.62
0.4 of the way from Γ to S_0: -1.46 -1.37 -1.35 -1.33 -1.19 -1.13 -1.07 -1.06 3.83 3.88 3.95 4.00 4.04 4.07 4.60 4.61
0.6 of the way from Γ to S_0: -1.50 -1.40 -1.34 -1.32 -1.21 -1.13 -1.08 -1.06 3.77 3.88 3.93 4.03 4.06 4.09 4.58 4.60
0.8 of the way from Γ to S_0: -1.45 -1.44 -1.32 -1.32 -1.23 -1.15 -1.11 -1.06 3.74 3.89 3.91 4.05 4.07 4.08 4.55 4.58
0.2 of the way from S_2 to F: -1.45 -1.36 -1.32 -1.31 -1.23 -1.18 -1.13 -1.07 3.75 3.87 3.92 4.05 4.05 4.09 4.51 4.53
0.4 of the way from S_2 to F: -1.44 -1.35 -1.32 -1.30 -1.22 -1.19 -1.13 -1.08 3.76 3.85 3.93 4.04 4.05 4.10 4.50 4.52
0.6 of the way from S_2 to F: -1.44 -1.35 -1.32 -1.29 -1.22 -1.20 -1.13 -1.08 3.77 3.84 3.94 4.03 4.05 4.10 4.50 4.51
0.8 of the way from S_2 to F: -1.44 -1.35 -1.33 -1.28 -1.22 -1.20 -1.13 -1.09 3.78 3.83 3.94 4.02 4.05 4.11 4.50 4.51
0.2 of the way from F to Γ: -1.45 -1.39 -1.33 -1.27 -1.19 -1.18 -1.13 -1.07 3.80 3.83 3.95 4.01 4.05 4.10 4.50 4.53
0.4 of the way from F to Γ: -1.44 -1.41 -1.33 -1.28 -1.19 -1.15 -1.11 -1.05 3.83 3.85 3.95 4.01 4.03 4.08 4.53 4.57
0.6 of the way from F to Γ: -1.41 -1.40 -1.35 -1.29 -1.19 -1.14 -1.08 -1.05 3.86 3.88 3.96 4.00 4.02 4.06 4.58 4.61
0.8 of the way from F to Γ: -1.40 -1.38 -1.35 -1.29 -1.19 -1.16 -1.06 -1.05 3.90 3.90 3.96 3.97 4.01 4.04 4.62 4.63
The density of states per eV and atom, smeared by 0.1 eV, against the energy in eV from the valence top. An orbital's share counts only what lies in the atoms' spheres. Energies with no states are left out. Columns: total, O s, O p, S p, Cr d, Ga s, up, down.
-8.0: 0.65 0.05 0.33 0.07 0.02 0.00 0.34 0.32
-7.8: 0.65 0.05 0.34 0.07 0.02 0.00 0.33 0.33
-7.6: 0.72 0.06 0.37 0.08 0.01 0.00 0.35 0.36
-7.4: 0.62 0.05 0.33 0.07 0.01 0.00 0.29 0.33
-7.2: 0.23 0.02 0.11 0.03 0.00 0.00 0.11 0.12
-7.0: 0.42 0.05 0.20 0.05 0.00 0.00 0.22 0.21
-6.8: 0.50 0.06 0.25 0.06 0.00 0.00 0.24 0.26
-6.6: 0.16 0.02 0.08 0.02 0.00 0.00 0.07 0.09
-5.4: 0.01 0.00 0.01 0.00 0.00 0.00 0.01 0.00
-5.2: 0.15 0.00 0.08 0.00 0.01 0.00 0.12 0.03
-5.0: 0.53 0.01 0.30 0.00 0.02 0.01 0.31 0.22
-4.8: 0.63 0.01 0.37 0.00 0.02 0.00 0.29 0.33
-4.6: 0.63 0.01 0.38 0.00 0.02 0.00 0.36 0.28
-4.4: 0.67 0.01 0.41 0.00 0.02 0.00 0.30 0.36
-4.2: 0.68 0.01 0.43 0.00 0.02 0.00 0.32 0.36
-4.0: 0.63 0.01 0.40 0.00 0.01 0.00 0.30 0.33
-3.8: 0.72 0.01 0.47 0.00 0.01 0.00 0.37 0.35
-3.6: 0.86 0.01 0.58 0.00 0.01 0.00 0.44 0.42
-3.4: 0.91 0.01 0.62 0.00 0.02 0.00 0.47 0.44
-3.2: 0.99 0.01 0.69 0.00 0.01 0.00 0.49 0.50
-3.0: 0.95 0.00 0.68 0.00 0.01 0.00 0.44 0.50
-2.8: 0.46 0.00 0.34 0.00 0.00 0.00 0.19 0.28
-2.6: 0.11 0.00 0.07 0.00 0.01 0.00 0.09 0.01
-2.4: 0.17 0.00 0.11 0.00 0.02 0.00 0.16 0.01
-2.2: 0.34 0.00 0.22 0.00 0.03 0.00 0.21 0.13
-2.0: 0.48 0.00 0.34 0.00 0.03 0.00 0.25 0.23
-1.8: 0.88 0.01 0.64 0.00 0.03 0.00 0.39 0.49
-1.6: 1.08 0.01 0.82 0.00 0.02 0.00 0.51 0.57
-1.4: 0.94 0.00 0.73 0.00 0.02 0.00 0.47 0.48
-1.2: 1.01 0.00 0.79 0.00 0.02 0.00 0.50 0.51
-1.0: 0.30 0.00 0.24 0.00 0.00 0.00 0.07 0.23
-0.8: 0.01 0.00 0.00 0.00 0.00 0.00 0.00 0.01
-0.6: 0.05 0.00 0.01 0.00 0.03 0.00 0.05 0.00
-0.4: 0.26 0.00 0.06 0.00 0.17 0.00 0.26 0.00
-0.2: 0.27 0.00 0.07 0.00 0.17 0.00 0.27 0.00
0.0: 0.28 0.00 0.08 0.00 0.17 0.00 0.28 0.00
0.2: 0.02 0.00 0.00 0.00 0.01 0.00 0.02 0.00
3.2: 0.16 0.01 0.02 0.00 0.12 0.00 0.16 0.00
3.4: 0.39 0.01 0.05 0.00 0.28 0.00 0.39 0.00
3.6: 0.06 0.00 0.01 0.00 0.04 0.00 0.04 0.02
3.8: 0.27 0.00 0.01 0.00 0.20 0.00 0.00 0.27
4.0: 0.47 0.00 0.03 0.00 0.37 0.00 0.00 0.47
4.2: 0.12 0.00 0.01 0.00 0.09 0.00 0.00 0.12
4.4: 0.09 0.00 0.01 0.00 0.06 0.00 0.00 0.09
4.6: 0.40 0.02 0.04 0.01 0.30 0.01 0.00 0.40
4.8: 0.10 0.00 0.01 0.00 0.07 0.00 0.00 0.10
5.2: 0.01 0.00 0.00 0.00 0.00 0.01 0.01 0.00
5.4: 0.06 0.01 0.01 0.00 0.00 0.04 0.03 0.02
5.6: 0.20 0.02 0.04 0.01 0.00 0.16 0.13 0.07
5.8: 0.28 0.03 0.05 0.01 0.01 0.24 0.12 0.16
6.0: 0.04 0.00 0.01 0.00 0.00 0.03 0.00 0.04
7.4: 0.02 0.00 0.00 0.00 0.00 0.01 0.02 0.00
7.6: 0.11 0.01 0.01 0.00 0.00 0.02 0.06 0.05
7.8: 0.12 0.02 0.02 0.00 0.00 0.01 0.06 0.07
8.0: 0.08 0.01 0.01 0.00 0.00 0.00 0.04 0.04
8.2: 0.19 0.02 0.03 0.01 0.00 0.00 0.12 0.08
8.4: 0.39 0.04 0.07 0.03 0.00 0.00 0.22 0.17
8.6: 0.52 0.04 0.09 0.04 0.00 0.00 0.26 0.26
8.8: 0.59 0.04 0.11 0.06 0.01 0.00 0.30 0.29
9.0: 0.62 0.03 0.13 0.06 0.01 0.01 0.30 0.31
9.2: 0.62 0.03 0.14 0.06 0.01 0.01 0.34 0.28
9.4: 0.69 0.03 0.17 0.08 0.01 0.02 0.33 0.36
9.6: 0.66 0.02 0.16 0.08 0.01 0.47 0.33 0.33
9.8: 0.97 0.02 0.17 0.08 0.01 13.90 0.50 0.47
10.0: 1.01 0.03 0.21 0.09 0.01 9.70 0.49 0.52
10.2: 0.63 0.02 0.17 0.06 0.01 0.17 0.29 0.33
10.4: 0.37 0.01 0.10 0.03 0.01 0.01 0.15 0.22
10.6: 0.17 0.00 0.04 0.01 0.00 0.00 0.10 0.07
10.8: 0.31 0.00 0.07 0.02 0.00 0.01 0.15 0.16
11.0: 0.29 0.00 0.07 0.01 0.00 0.01 0.15 0.14
11.2: 0.35 0.01 0.09 0.01 0.00 0.01 0.17 0.18
11.4: 0.33 0.01 0.08 0.01 0.00 0.01 0.17 0.17
11.6: 0.38 0.01 0.08 0.01 0.00 0.00 0.19 0.18
11.8: 0.34 0.01 0.06 0.01 0.00 0.00 0.16 0.17
12.0: 0.40 0.01 0.07 0.01 0.00 0.00 0.21 0.19
12.2: 0.32 0.01 0.05 0.01 0.00 0.00 0.15 0.17
12.4: 0.27 0.01 0.04 0.01 0.00 0.00 0.13 0.13
12.6: 0.31 0.01 0.05 0.01 0.00 0.00 0.16 0.15
12.8: 0.34 0.01 0.06 0.01 0.00 0.00 0.18 0.16
13.0: 0.35 0.01 0.06 0.01 0.00 0.00 0.17 0.18
13.2: 0.32 0.01 0.06 0.01 0.00 0.00 0.17 0.15
13.4: 0.34 0.01 0.06 0.01 0.00 0.00 0.17 0.16
13.6: 0.34 0.01 0.05 0.01 0.00 0.00 0.16 0.18
13.8: 0.28 0.01 0.04 0.01 0.00 0.00 0.16 0.12
14.0: 0.30 0.01 0.04 0.01 0.00 0.00 0.15 0.16

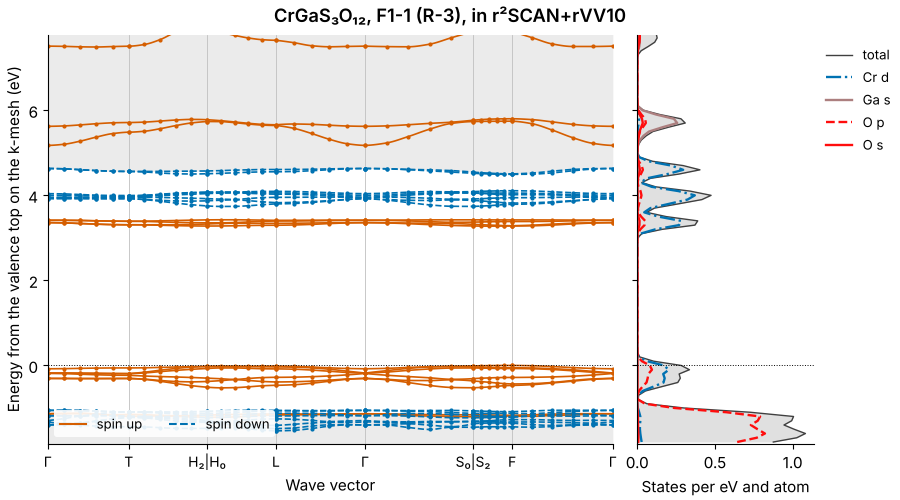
Bands and density of states of F1-1, in its cell of 34 atoms. The gap is 3.28 eV and direct to within 0.005 eV. The valence top lies at k = (0.50, 0.00, 0.00) in the calculated cell's axes with most weight on Cr d, and the conduction bottom at k = (0.25, 0.25, 0.33) in the calculated cell's axes with most on Cr d. Dots are calculated levels and lines join them in order of energy; only 16 bands round the valence top were kept for each spin, and any others lie in the grey areas.

F1-3, an ordering of polymorph F1, has 34 atoms in the cell that was calculated.
Its relaxation, from the learned potential's structure, with the volume in Å³/atom, the pressure in GPa, the largest force in eV/Å and the energy in meV/atom above the last step's:
12.083 +1.86 0.341 +1.34
11.843 +2.75 0.331 +2.03
12.053 -0.49 0.148 +0.50
12.123 -1.06 0.160 +0.72
12.075 +0.26 0.082 +0.03
12.073 -0.06 0.029 0.00
Relaxed:
P1; a 8.045, b 8.046, c 8.669, α 62.4, β 62.4, γ 60.0
Cr 0.144 0.144 0.569
Cr 0.349 0.348 0.955
Ga 0.652 0.651 0.046
Ga 0.857 0.857 0.430
S 0.961 0.249 0.247
S 0.249 0.544 0.248
S 0.545 0.960 0.247
S 0.752 0.459 0.752
S 0.460 0.038 0.752
S 0.039 0.751 0.752
O 0.016 0.799 0.576
O 0.799 0.611 0.577
O 0.611 0.016 0.576
O 0.170 0.539 0.801
O 0.492 0.169 0.801
O 0.539 0.491 0.802
O 0.747 0.866 0.266
O 0.867 0.122 0.265
O 0.122 0.747 0.264
O 0.530 0.158 0.105
O 0.209 0.527 0.107
O 0.158 0.208 0.105
O 0.257 0.132 0.734
O 0.133 0.879 0.733
O 0.879 0.256 0.733
O 0.793 0.473 0.894
O 0.842 0.792 0.893
O 0.475 0.840 0.893
O 0.200 0.394 0.424
O 0.393 0.986 0.422
O 0.985 0.200 0.423
O 0.830 0.462 0.198
O 0.511 0.829 0.198
O 0.462 0.511 0.199
Cr has 6 O at 1.95–1.97 Å; Ga has 6 O at 1.95–1.96 Å; S has 4 O at 1.47–1.48 Å.
By those neighbours, no two Cr share an anion; no two Ga share an anion; no two S share an anion. All the bonds between cations and anions together form a three-dimensional network.

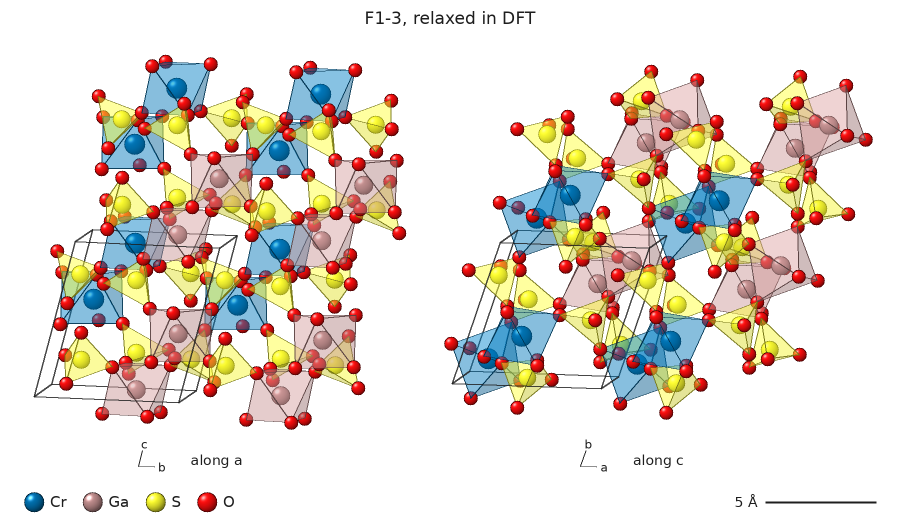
F1-3, relaxed in DFT, seen along a (left) and along c (right), with its conventional cell outlined. Polyhedra are drawn round Cr, Ga and S.

Volume 12.07 Å³/atom. Energy +1.1 meV/atom above DFT's lowest, where the learned potential had +0.8 above its own lowest of these.
On the final k-mesh, 4×4×3, the largest force is 0.029 eV/Å.
The gap is 3.10 eV, and direct to within 0.005 eV.
The valence top lies at k = (-0.250, -0.250, 0.333) in the calculated cell's axes in the up spin, and is 67% Cr d and 32% O p. Its inverse masses along x, y and z are 0.03, 0.01 and 0.25 per electron mass.
The conduction bottom lies at k = (0.500, 0.500, 0.000) in the calculated cell's axes in the up spin, and is 78% Cr d, 12% O p and 4% O s. Its inverse masses along x, y and z are 0.12, 0.10 and 0.12 per electron mass.
The net moment's size is 6.00 μB for the 34 atoms, with Cr 2.66 in the atoms' spheres.
The relaxation and the bands in r²SCAN+rVV10 took 6544 s on 16 CPU cores (Intel(R) Xeon(R) Processor).
The density of states per eV and atom, smeared by 0.1 eV, against the energy in eV from the valence top. An orbital's share counts only what lies in the atoms' spheres. Energies with no states are left out. Columns: total, O s, O p, S p, Cr d, Ga s, up, down.
-8.0: 0.58 0.04 0.30 0.06 0.01 0.00 0.30 0.28
-7.8: 0.71 0.06 0.37 0.08 0.02 0.00 0.35 0.36
-7.6: 0.63 0.05 0.33 0.07 0.01 0.00 0.32 0.31
-7.4: 0.60 0.05 0.31 0.07 0.01 0.00 0.29 0.31
-7.2: 0.36 0.03 0.18 0.04 0.01 0.00 0.17 0.19
-7.0: 0.57 0.06 0.28 0.06 0.00 0.00 0.29 0.28
-6.8: 0.42 0.05 0.21 0.05 0.00 0.00 0.19 0.23
-6.6: 0.03 0.00 0.02 0.00 0.00 0.00 0.01 0.02
-5.4: 0.01 0.00 0.01 0.00 0.00 0.00 0.01 0.00
-5.2: 0.22 0.01 0.12 0.00 0.01 0.01 0.14 0.07
-5.0: 0.46 0.01 0.26 0.00 0.01 0.01 0.28 0.18
-4.8: 0.72 0.01 0.42 0.00 0.03 0.00 0.40 0.32
-4.6: 0.56 0.01 0.33 0.00 0.02 0.00 0.21 0.35
-4.4: 0.56 0.01 0.34 0.00 0.01 0.00 0.29 0.26
-4.2: 0.68 0.01 0.42 0.00 0.01 0.00 0.33 0.35
-4.0: 0.77 0.01 0.50 0.00 0.02 0.00 0.39 0.39
-3.8: 0.79 0.01 0.52 0.00 0.01 0.00 0.39 0.40
-3.6: 0.81 0.01 0.54 0.00 0.02 0.00 0.41 0.39
-3.4: 0.88 0.01 0.60 0.00 0.02 0.00 0.45 0.44
-3.2: 0.96 0.01 0.67 0.00 0.01 0.00 0.48 0.48
-3.0: 1.01 0.01 0.72 0.00 0.01 0.00 0.48 0.53
-2.8: 0.40 0.00 0.29 0.00 0.00 0.00 0.15 0.25
-2.6: 0.06 0.00 0.04 0.00 0.01 0.00 0.05 0.01
-2.4: 0.21 0.00 0.13 0.00 0.03 0.00 0.20 0.01
-2.2: 0.35 0.00 0.23 0.00 0.03 0.00 0.24 0.11
-2.0: 0.66 0.01 0.46 0.00 0.04 0.00 0.33 0.34
-1.8: 0.89 0.01 0.65 0.00 0.03 0.00 0.39 0.49
-1.6: 0.92 0.01 0.70 0.00 0.02 0.00 0.41 0.51
-1.4: 0.89 0.00 0.69 0.00 0.02 0.00 0.44 0.45
-1.2: 0.91 0.00 0.72 0.00 0.02 0.00 0.45 0.46
-1.0: 0.38 0.00 0.30 0.00 0.00 0.00 0.12 0.26
-0.8: 0.01 0.00 0.01 0.00 0.00 0.00 0.00 0.01
-0.6: 0.06 0.00 0.01 0.00 0.04 0.00 0.06 0.00
-0.4: 0.32 0.00 0.08 0.00 0.19 0.00 0.32 0.00
-0.2: 0.34 0.00 0.10 0.00 0.21 0.00 0.34 0.00
0.0: 0.16 0.00 0.05 0.00 0.10 0.00 0.16 0.00
0.2: 0.01 0.00 0.00 0.00 0.01 0.00 0.01 0.00
3.0: 0.09 0.00 0.01 0.00 0.07 0.00 0.09 0.00
3.2: 0.29 0.01 0.04 0.00 0.21 0.00 0.29 0.00
3.4: 0.20 0.01 0.03 0.00 0.14 0.00 0.20 0.00
3.6: 0.10 0.00 0.00 0.00 0.07 0.00 0.01 0.09
3.8: 0.39 0.00 0.02 0.00 0.30 0.00 0.00 0.39
4.0: 0.33 0.00 0.02 0.00 0.26 0.00 0.00 0.33
4.2: 0.10 0.00 0.01 0.00 0.08 0.00 0.00 0.10
4.4: 0.27 0.01 0.02 0.00 0.20 0.00 0.00 0.27
4.6: 0.26 0.01 0.02 0.00 0.19 0.00 0.00 0.26
4.8: 0.03 0.00 0.00 0.00 0.02 0.00 0.00 0.03
5.2: 0.01 0.00 0.00 0.00 0.00 0.01 0.01 0.01
5.4: 0.07 0.01 0.01 0.00 0.00 0.05 0.04 0.03
5.6: 0.14 0.02 0.03 0.00 0.00 0.10 0.08 0.06
5.8: 0.20 0.02 0.04 0.01 0.01 0.15 0.11 0.09
6.0: 0.15 0.02 0.03 0.01 0.01 0.11 0.05 0.10
6.2: 0.01 0.00 0.00 0.00 0.00 0.01 0.00 0.01
7.4: 0.02 0.00 0.00 0.00 0.00 0.00 0.02 0.01
7.6: 0.12 0.01 0.01 0.00 0.00 0.01 0.07 0.05
7.8: 0.12 0.01 0.01 0.00 0.00 0.01 0.05 0.07
8.0: 0.10 0.01 0.01 0.00 0.00 0.00 0.06 0.05
8.2: 0.24 0.03 0.04 0.01 0.00 0.00 0.13 0.11
8.4: 0.37 0.04 0.07 0.03 0.00 0.00 0.20 0.18
8.6: 0.45 0.04 0.08 0.04 0.00 0.00 0.24 0.20
8.8: 0.61 0.04 0.12 0.06 0.00 0.00 0.32 0.29
9.0: 0.58 0.03 0.12 0.06 0.00 0.00 0.28 0.30
9.2: 0.66 0.03 0.15 0.07 0.01 0.00 0.34 0.32
9.4: 0.71 0.03 0.17 0.08 0.01 0.00 0.35 0.36
9.6: 0.70 0.03 0.18 0.08 0.01 0.00 0.35 0.35
9.8: 0.69 0.02 0.18 0.08 0.01 0.01 0.34 0.35
10.0: 0.66 0.02 0.18 0.07 0.01 0.01 0.33 0.33
10.2: 0.56 0.02 0.15 0.06 0.01 0.01 0.27 0.29
10.4: 0.41 0.01 0.11 0.03 0.01 0.01 0.17 0.24
10.6: 0.25 0.00 0.06 0.02 0.00 0.01 0.13 0.12
10.8: 0.30 0.00 0.07 0.02 0.00 0.02 0.14 0.16
11.0: 0.22 0.00 0.05 0.01 0.00 0.02 0.11 0.12
11.2: 0.28 0.01 0.07 0.01 0.00 0.02 0.13 0.14

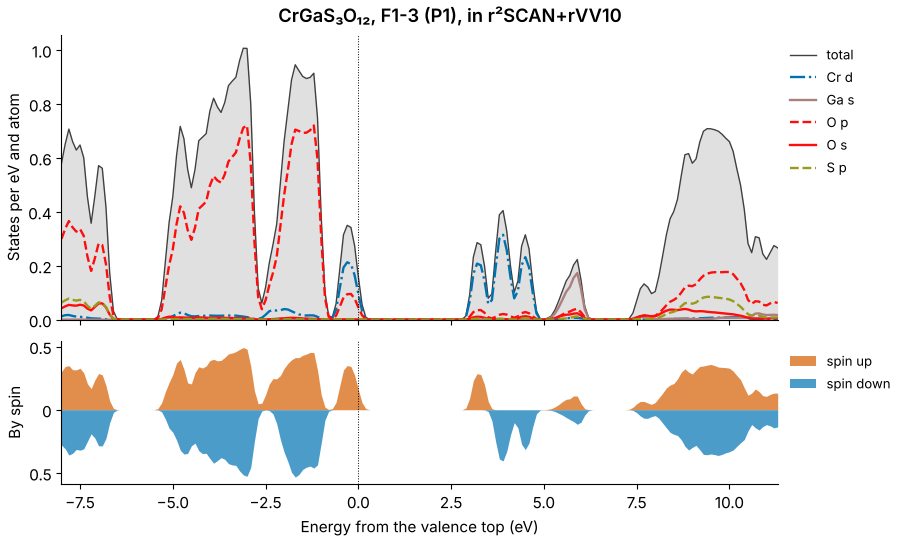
Density of states of F1-3, smeared by 0.1 eV. The gap on the k-mesh is 3.10 eV. The valence top has most weight on Cr d, and the conduction bottom on Cr d. No bands along a path were calculated for this cell of 34 atoms.

F1-4, an ordering of polymorph F1, has 34 atoms in the cell that was calculated.
Its relaxation, from the learned potential's structure, with the volume in Å³/atom, the pressure in GPa, the largest force in eV/Å and the energy in meV/atom above the last step's:
12.073 +1.90 0.413 +1.40
11.834 +2.89 0.404 +1.96
12.085 -0.57 0.082 +0.24
12.070 -0.45 0.107 +0.39
12.070 +0.17 0.037 +0.02
12.069 -0.05 0.006 0.00
Relaxed:
R-3; a 8.041, b 8.041, c 21.982, α 90.0, β 90.0, γ 120.0
Cr 6c 0.000 0.000 0.144
Ga 6c 0.333 0.667 0.318
S 18f 0.710 0.002 0.251
O 18f 0.874 0.341 0.141
O 18f 0.104 0.528 0.066
O 18f 0.501 0.379 0.245
O 18f 0.229 0.140 0.298
Cr has 6 O at 1.96–1.97 Å; Ga has 6 O at 1.95–1.96 Å; S has 4 O at 1.47–1.48 Å.
By those neighbours, no two Cr share an anion; no two Ga share an anion; no two S share an anion. All the bonds between cations and anions together form a three-dimensional network.

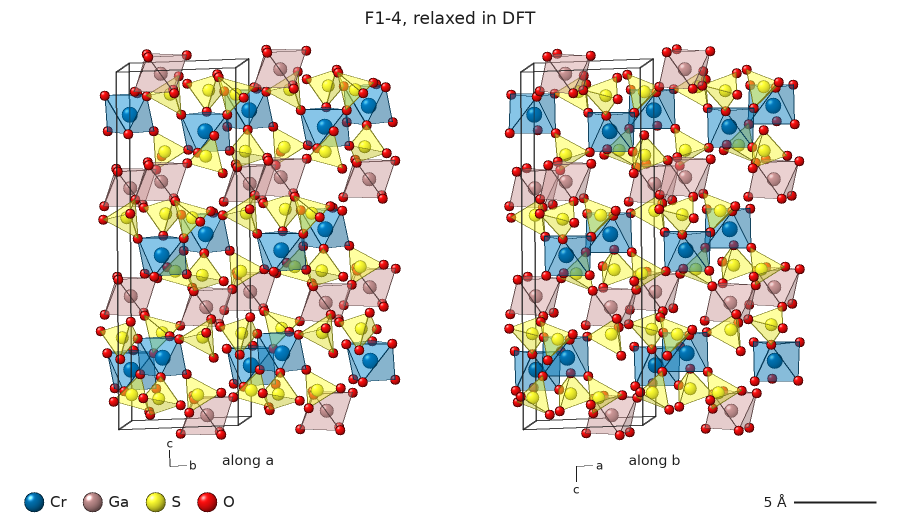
F1-4, relaxed in DFT, seen along a (left) and along b (right), with its conventional cell outlined. Polyhedra are drawn round Cr, Ga and S.

Volume 12.07 Å³/atom. Energy +2.1 meV/atom above DFT's lowest, where the learned potential had +1.4 above its own lowest of these.
On the final k-mesh, 4×4×3, the largest force is 0.009 eV/Å.
The gap is 3.20 eV, and direct to within 0.005 eV.
The valence top lies at k = (0.500, 0.000, 0.000) in the calculated cell's axes in the up spin, and is 61% Cr d and 37% O p. Its inverse masses along x, y and z are 0.10, -0.03 and 0.19 per electron mass.
The conduction bottom lies at k = (0.500, -0.250, 0.333) in the calculated cell's axes in the up spin, and is 78% Cr d, 12% O p and 4% O s. Its inverse masses along x, y and z are 0.12, 0.05 and 0.06 per electron mass.
The net moment's size is 6.00 μB for the 34 atoms, with Cr 2.66 in the atoms' spheres.
The relaxation and the bands in r²SCAN+rVV10 took 8340 s on 16 CPU cores (Intel(R) Xeon(R) Processor @ 2.80GHz).
The density of states per eV and atom, smeared by 0.1 eV, against the energy in eV from the valence top. An orbital's share counts only what lies in the atoms' spheres. Energies with no states are left out. Columns: total, O s, O p, S p, Cr d, Ga s, up, down.
-8.0: 0.48 0.03 0.25 0.05 0.01 0.00 0.24 0.24
-7.8: 0.68 0.05 0.35 0.07 0.02 0.00 0.36 0.32
-7.6: 0.62 0.05 0.32 0.07 0.01 0.00 0.30 0.32
-7.4: 0.64 0.05 0.33 0.07 0.01 0.00 0.34 0.30
-7.2: 0.69 0.06 0.35 0.08 0.01 0.00 0.33 0.37
-7.0: 0.48 0.05 0.24 0.05 0.01 0.00 0.23 0.25
-6.8: 0.46 0.05 0.23 0.05 0.00 0.00 0.22 0.24
-6.6: 0.18 0.02 0.09 0.02 0.00 0.00 0.08 0.10
-5.2: 0.05 0.00 0.03 0.00 0.00 0.00 0.04 0.01
-5.0: 0.37 0.01 0.21 0.00 0.01 0.01 0.24 0.13
-4.8: 0.50 0.01 0.29 0.00 0.01 0.00 0.25 0.25
-4.6: 0.55 0.01 0.32 0.00 0.01 0.00 0.28 0.27
-4.4: 0.70 0.01 0.42 0.00 0.02 0.00 0.38 0.32
-4.2: 0.57 0.01 0.35 0.00 0.01 0.00 0.25 0.32
-4.0: 0.60 0.01 0.38 0.00 0.01 0.00 0.32 0.28
-3.8: 0.92 0.01 0.59 0.00 0.02 0.00 0.44 0.47
-3.6: 0.78 0.01 0.51 0.00 0.01 0.00 0.38 0.39
-3.4: 0.82 0.01 0.55 0.00 0.02 0.00 0.41 0.41
-3.2: 0.92 0.01 0.63 0.00 0.02 0.00 0.47 0.44
-3.0: 1.04 0.01 0.73 0.00 0.02 0.00 0.52 0.52
-2.8: 0.85 0.00 0.61 0.00 0.01 0.00 0.37 0.48
-2.6: 0.16 0.00 0.12 0.00 0.00 0.00 0.06 0.10
-2.4: 0.08 0.00 0.05 0.00 0.01 0.00 0.08 0.00
-2.2: 0.26 0.00 0.16 0.00 0.04 0.00 0.25 0.02
-2.0: 0.52 0.00 0.35 0.00 0.05 0.00 0.34 0.17
-1.8: 0.81 0.01 0.58 0.00 0.03 0.00 0.33 0.48
-1.6: 0.82 0.01 0.61 0.00 0.02 0.00 0.33 0.49
-1.4: 0.88 0.01 0.67 0.00 0.02 0.00 0.44 0.44
-1.2: 0.80 0.00 0.62 0.00 0.01 0.00 0.39 0.41
-1.0: 0.89 0.00 0.71 0.00 0.01 0.00 0.41 0.48
-0.8: 0.21 0.00 0.17 0.00 0.00 0.00 0.06 0.15
-0.6: 0.01 0.00 0.00 0.00 0.01 0.00 0.01 0.00
-0.4: 0.20 0.00 0.05 0.00 0.13 0.00 0.20 0.00
-0.2: 0.35 0.00 0.10 0.00 0.21 0.00 0.35 0.00
0.0: 0.30 0.00 0.09 0.00 0.17 0.00 0.30 0.00
0.2: 0.02 0.00 0.01 0.00 0.01 0.00 0.02 0.00
3.0: 0.02 0.00 0.00 0.00 0.02 0.00 0.02 0.00
3.2: 0.38 0.01 0.05 0.01 0.28 0.00 0.38 0.00
3.4: 0.18 0.01 0.02 0.00 0.13 0.00 0.18 0.00
3.6: 0.01 0.00 0.00 0.00 0.01 0.00 0.00 0.00
3.8: 0.25 0.00 0.01 0.00 0.19 0.00 0.00 0.25
4.0: 0.57 0.00 0.03 0.00 0.44 0.00 0.00 0.57
4.2: 0.07 0.00 0.00 0.00 0.05 0.00 0.00 0.07
4.4: 0.19 0.01 0.02 0.00 0.14 0.00 0.00 0.19
4.6: 0.37 0.01 0.03 0.01 0.28 0.00 0.00 0.37
4.8: 0.02 0.00 0.00 0.00 0.02 0.00 0.00 0.02
5.6: 0.03 0.01 0.00 0.00 0.00 0.02 0.02 0.01
5.8: 0.16 0.02 0.03 0.01 0.00 0.12 0.10 0.06
6.0: 0.32 0.04 0.06 0.02 0.01 0.26 0.16 0.16
6.2: 0.07 0.01 0.01 0.00 0.00 0.05 0.01 0.06
7.6: 0.03 0.00 0.00 0.00 0.00 0.00 0.02 0.01
7.8: 0.11 0.01 0.01 0.00 0.00 0.02 0.06 0.05
8.0: 0.14 0.02 0.02 0.00 0.00 0.01 0.07 0.07
8.2: 0.13 0.02 0.02 0.01 0.00 0.00 0.07 0.06
8.4: 0.25 0.03 0.04 0.02 0.00 0.00 0.14 0.11
8.6: 0.43 0.04 0.08 0.03 0.00 0.01 0.22 0.21
8.8: 0.50 0.04 0.10 0.04 0.00 0.01 0.28 0.22
9.0: 0.59 0.04 0.12 0.06 0.01 0.01 0.30 0.29
9.2: 0.58 0.03 0.13 0.07 0.00 0.01 0.30 0.28
9.4: 0.70 0.03 0.16 0.08 0.00 0.01 0.35 0.35
9.6: 0.80 0.03 0.19 0.09 0.01 0.01 0.41 0.40
9.8: 0.76 0.03 0.19 0.09 0.01 0.01 0.36 0.40
10.0: 0.60 0.02 0.16 0.07 0.01 0.01 0.29 0.31
10.2: 0.54 0.02 0.14 0.06 0.01 0.02 0.28 0.27
10.4: 0.52 0.02 0.14 0.05 0.01 0.02 0.25 0.27
10.6: 0.39 0.01 0.11 0.03 0.01 0.02 0.17 0.21
10.8: 0.35 0.01 0.08 0.02 0.00 0.05 0.18 0.17
11.0: 0.28 0.01 0.07 0.01 0.00 0.05 0.14 0.15
11.2: 0.34 0.01 0.08 0.01 0.00 0.04 0.17 0.17

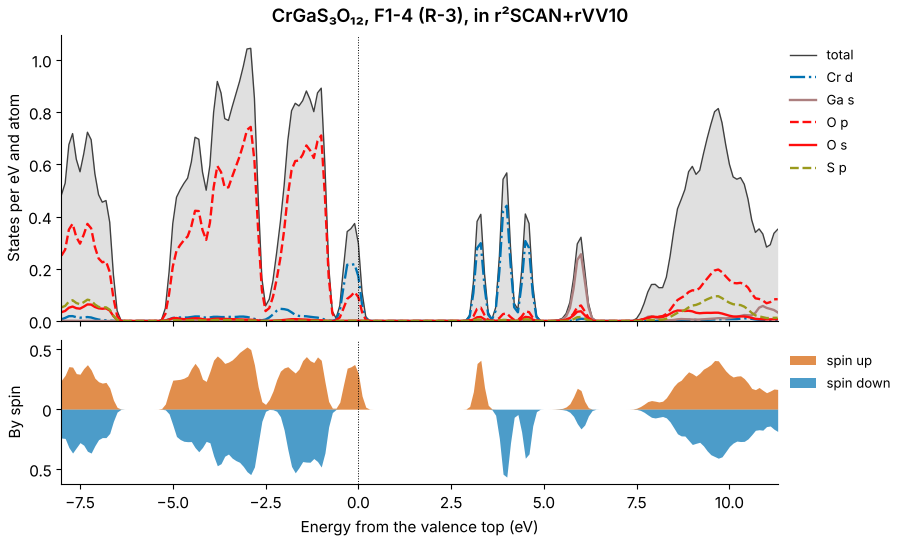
Density of states of F1-4, smeared by 0.1 eV. The gap on the k-mesh is 3.20 eV. The valence top has most weight on Cr d, and the conduction bottom on Cr d. No bands along a path were calculated for this cell of 34 atoms.

F1-SQS, a special quasirandom structure of polymorph F1, has 34 atoms in the cell that was calculated.
Its relaxation, from the learned potential's structure, with the volume in Å³/atom, the pressure in GPa, the largest force in eV/Å and the energy in meV/atom above the last step's:
12.079 +1.83 0.325 +1.31
11.839 +2.73 0.318 +2.07
12.059 -0.49 0.120 +0.54
12.126 -1.08 0.156 +0.72
12.076 +0.24 0.080 +0.03
12.078 -0.08 0.011 0.00
Relaxed:
R3; a 8.046, b 8.046, c 21.972, α 90.0, β 90.0, γ 120.0
Cr 3a 0.333 0.667 0.318
Cr 3a 0.667 0.333 0.189
Ga 3a 0.000 0.000 0.143
Ga 3a 0.333 0.667 0.014
S 9b 0.711 0.002 0.250
S 9b 0.669 0.626 0.082
O 9b 0.875 0.342 0.140
O 9b 0.105 0.528 0.065
O 9b 0.500 0.377 0.244
O 9b 0.228 0.138 0.297
O 9b 0.165 0.955 0.088
O 9b 0.757 0.563 0.035
O 9b 0.009 0.802 0.191
O 9b 0.564 0.805 0.266
Cr has 6 O at 1.95–1.97 Å; Ga has 6 O at 1.95–1.96 Å; S has 4 O at 1.47–1.48 Å.
By those neighbours, no two Cr share an anion; no two Ga share an anion; no two S share an anion. All the bonds between cations and anions together form a three-dimensional network.

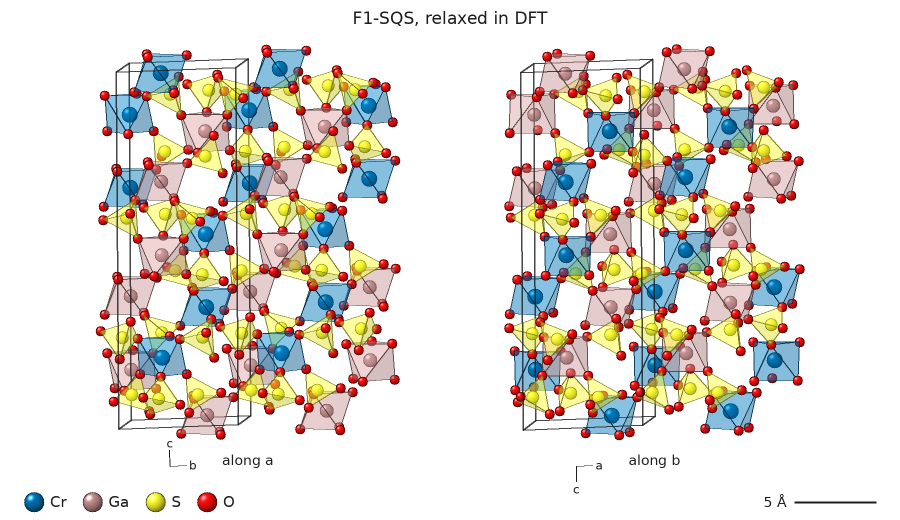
F1-SQS, relaxed in DFT, seen along a (left) and along b (right), with its conventional cell outlined. Polyhedra are drawn round Cr, Ga and S.

Volume 12.08 Å³/atom. Energy +1.1 meV/atom above DFT's lowest, where the learned potential had +0.8 above its own lowest of these.
On the final k-mesh, 4×4×3, the largest force is 0.011 eV/Å.
The gap is 3.10 eV, and direct to within 0.005 eV.
The valence top lies at k = (0.250, 0.000, 0.333) in the calculated cell's axes in the up spin, and is 66% Cr d and 33% O p. Its inverse masses along x, y and z are 0.03, 0.01 and 0.26 per electron mass.
The conduction bottom lies at k = (0.500, 0.000, 0.000) in the calculated cell's axes in the up spin, and is 78% Cr d, 12% O p and 4% O s. Its inverse masses along x, y and z are 0.14, 0.07 and 0.12 per electron mass.
The net moment's size is 6.00 μB for the 34 atoms, with Cr 2.66 in the atoms' spheres.
The relaxation and the bands in r²SCAN+rVV10 took 5492 s on 16 CPU cores (AMD EPYC).
The density of states per eV and atom, smeared by 0.1 eV, against the energy in eV from the valence top. An orbital's share counts only what lies in the atoms' spheres. Energies with no states are left out. Columns: total, O s, O p, S p, Cr d, Ga s, up, down.
-8.0: 0.58 0.04 0.30 0.06 0.01 0.00 0.30 0.28
-7.8: 0.71 0.06 0.37 0.08 0.02 0.00 0.35 0.36
-7.6: 0.63 0.05 0.33 0.07 0.01 0.00 0.31 0.31
-7.4: 0.61 0.05 0.31 0.07 0.01 0.00 0.29 0.31
-7.2: 0.36 0.03 0.18 0.04 0.01 0.00 0.17 0.19
-7.0: 0.57 0.06 0.28 0.06 0.00 0.00 0.29 0.28
-6.8: 0.43 0.05 0.21 0.05 0.00 0.00 0.20 0.23
-6.6: 0.04 0.00 0.02 0.00 0.00 0.00 0.01 0.02
-5.4: 0.01 0.00 0.01 0.00 0.00 0.00 0.01 0.00
-5.2: 0.21 0.01 0.11 0.00 0.00 0.01 0.14 0.07
-5.0: 0.45 0.01 0.26 0.00 0.01 0.01 0.27 0.18
-4.8: 0.71 0.01 0.42 0.00 0.03 0.00 0.40 0.32
-4.6: 0.57 0.01 0.34 0.00 0.02 0.00 0.22 0.35
-4.4: 0.55 0.01 0.34 0.00 0.01 0.00 0.29 0.26
-4.2: 0.68 0.01 0.42 0.00 0.01 0.00 0.33 0.35
-4.0: 0.77 0.01 0.50 0.00 0.02 0.00 0.39 0.38
-3.8: 0.79 0.01 0.52 0.00 0.01 0.00 0.39 0.41
-3.6: 0.80 0.01 0.54 0.00 0.02 0.00 0.41 0.39
-3.4: 0.88 0.01 0.60 0.00 0.02 0.00 0.45 0.44
-3.2: 0.96 0.01 0.67 0.00 0.01 0.00 0.48 0.48
-3.0: 1.01 0.01 0.72 0.00 0.01 0.00 0.48 0.53
-2.8: 0.41 0.00 0.30 0.00 0.00 0.00 0.16 0.26
-2.6: 0.06 0.00 0.04 0.00 0.01 0.00 0.05 0.01
-2.4: 0.20 0.00 0.12 0.00 0.03 0.00 0.20 0.01
-2.2: 0.35 0.00 0.23 0.00 0.03 0.00 0.25 0.10
-2.0: 0.66 0.01 0.46 0.00 0.04 0.00 0.33 0.33
-1.8: 0.89 0.01 0.65 0.00 0.03 0.00 0.39 0.49
-1.6: 0.92 0.01 0.70 0.00 0.02 0.00 0.41 0.51
-1.4: 0.90 0.00 0.70 0.00 0.02 0.00 0.44 0.46
-1.2: 0.92 0.00 0.72 0.00 0.02 0.00 0.46 0.46
-1.0: 0.39 0.00 0.31 0.00 0.00 0.00 0.12 0.27
-0.8: 0.01 0.00 0.01 0.00 0.00 0.00 0.00 0.01
-0.6: 0.06 0.00 0.01 0.00 0.04 0.00 0.06 0.00
-0.4: 0.32 0.00 0.08 0.00 0.19 0.00 0.32 0.00
-0.2: 0.34 0.00 0.10 0.00 0.21 0.00 0.34 0.00
0.0: 0.16 0.00 0.05 0.00 0.10 0.00 0.16 0.00
0.2: 0.01 0.00 0.00 0.00 0.01 0.00 0.01 0.00
3.0: 0.10 0.00 0.01 0.00 0.07 0.00 0.10 0.00
3.2: 0.29 0.01 0.04 0.00 0.21 0.00 0.29 0.00
3.4: 0.19 0.01 0.03 0.00 0.14 0.00 0.19 0.00
3.6: 0.09 0.00 0.00 0.00 0.07 0.00 0.01 0.09
3.8: 0.39 0.00 0.02 0.00 0.30 0.00 0.00 0.39
4.0: 0.33 0.00 0.02 0.00 0.26 0.00 0.00 0.33
4.2: 0.10 0.00 0.01 0.00 0.08 0.00 0.00 0.10
4.4: 0.28 0.01 0.02 0.00 0.20 0.00 0.00 0.28
4.6: 0.26 0.01 0.02 0.00 0.19 0.00 0.00 0.26
4.8: 0.03 0.00 0.00 0.00 0.02 0.00 0.00 0.03
5.2: 0.01 0.00 0.00 0.00 0.00 0.01 0.01 0.01
5.4: 0.07 0.01 0.01 0.00 0.00 0.05 0.04 0.03
5.6: 0.14 0.02 0.03 0.00 0.00 0.11 0.08 0.06
5.8: 0.19 0.02 0.04 0.01 0.01 0.16 0.11 0.09
6.0: 0.16 0.02 0.03 0.01 0.01 0.13 0.05 0.10
6.2: 0.01 0.00 0.00 0.00 0.00 0.01 0.00 0.01
7.4: 0.02 0.00 0.00 0.00 0.00 0.00 0.02 0.01
7.6: 0.11 0.01 0.01 0.00 0.00 0.01 0.07 0.05
7.8: 0.12 0.01 0.01 0.00 0.00 0.01 0.05 0.07
8.0: 0.10 0.01 0.01 0.00 0.00 0.00 0.06 0.05
8.2: 0.23 0.03 0.04 0.01 0.00 0.00 0.13 0.10
8.4: 0.37 0.04 0.07 0.03 0.00 0.00 0.20 0.18
8.6: 0.45 0.04 0.08 0.04 0.00 0.00 0.24 0.20
8.8: 0.61 0.04 0.12 0.06 0.00 0.00 0.32 0.29
9.0: 0.58 0.03 0.12 0.06 0.00 0.00 0.28 0.30
9.2: 0.66 0.03 0.15 0.07 0.01 0.00 0.34 0.32
9.4: 0.71 0.03 0.17 0.08 0.01 0.00 0.35 0.36
9.6: 0.70 0.03 0.18 0.08 0.01 0.01 0.35 0.35
9.8: 0.69 0.02 0.18 0.08 0.01 0.01 0.34 0.35
10.0: 0.67 0.02 0.18 0.08 0.01 0.01 0.33 0.34
10.2: 0.56 0.02 0.15 0.06 0.01 0.01 0.27 0.29
10.4: 0.41 0.01 0.11 0.03 0.01 0.01 0.17 0.24
10.6: 0.26 0.00 0.06 0.02 0.00 0.03 0.14 0.12
10.8: 0.32 0.00 0.07 0.02 0.00 0.05 0.15 0.17
11.0: 0.26 0.00 0.06 0.01 0.00 0.04 0.13 0.13

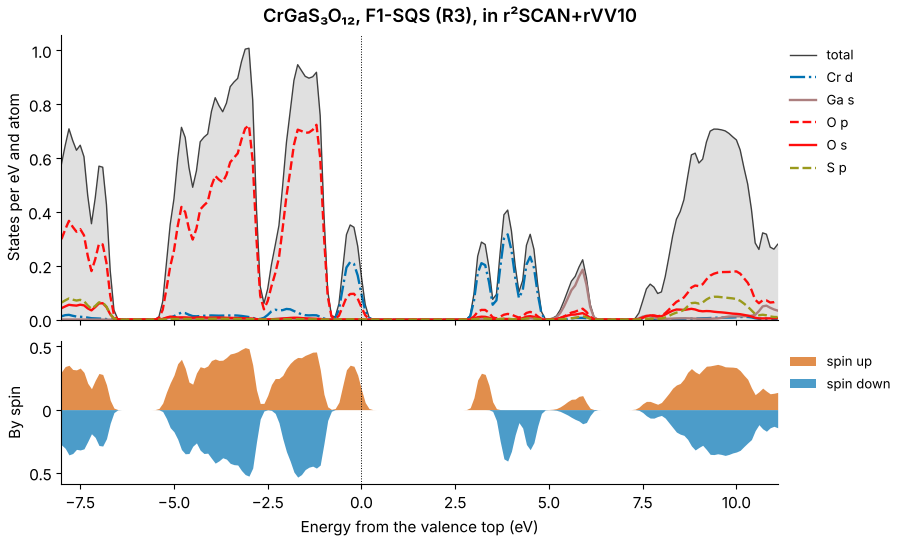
Density of states of F1-SQS, smeared by 0.1 eV. The gap on the k-mesh is 3.10 eV. The valence top has most weight on Cr d, and the conduction bottom on Cr d. No bands along a path were calculated for this cell of 34 atoms.

S12, an ordered state, has 34 atoms in the cell that was calculated.
Its relaxation, from the learned potential's structure, with the volume in Å³/atom, the pressure in GPa, the largest force in eV/Å and the energy in meV/atom above the last step's:
12.159 +1.82 0.340 +1.41
11.918 +2.64 0.350 +1.81
12.156 -0.49 0.068 +0.10
12.132 -0.13 0.046 +0.09
12.130 +0.07 0.023 0.00
Relaxed:
P1; a 7.871, b 8.017, c 8.635, α 64.0, β 89.3, γ 60.6
Cr 0.319 0.381 0.939
Cr 0.009 0.999 0.015
Ga 0.805 0.445 0.383
Ga 0.524 0.993 0.535
S 0.203 0.191 0.723
S 0.634 0.476 0.726
S 0.890 0.806 0.814
S 0.704 0.912 0.210
S 0.412 0.494 0.216
S 0.139 0.164 0.252
O 0.278 0.031 0.430
O 0.646 0.886 0.376
O 0.443 0.307 0.382
O 0.162 0.021 0.180
O 0.200 0.674 0.161
O 0.842 0.988 0.187
O 0.779 0.939 0.621
O 0.410 0.088 0.701
O 0.570 0.695 0.693
O 0.824 0.667 0.920
O 0.817 0.318 0.876
O 0.181 0.011 0.851
O 0.543 0.567 0.241
O 0.930 0.270 0.274
O 0.813 0.690 0.227
O 0.525 0.059 0.057
O 0.181 0.330 0.133
O 0.467 0.430 0.077
O 0.674 0.454 0.565
O 0.852 0.976 0.866
O 0.058 0.320 0.548
O 0.170 0.343 0.787
O 0.109 0.692 0.817
O 0.472 0.434 0.762
Cr has 6 O at 1.92–2.00 Å; Ga has 5 or 6 O at 1.87–2.00 Å; S has 4 O at 1.42–1.50 Å.
By those neighbours, no two Cr share an anion; no two Ga share an anion; no two S share an anion. All the bonds between cations and anions together form a three-dimensional network.

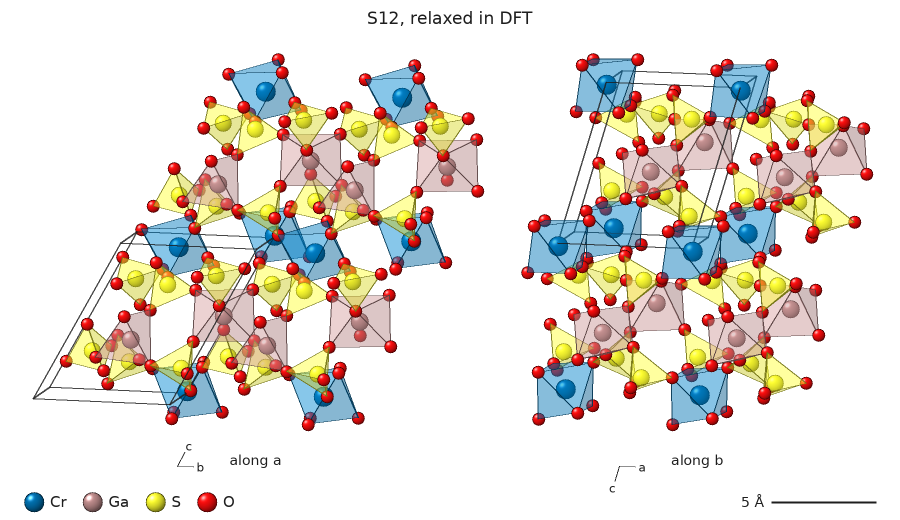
S12, relaxed in DFT, seen along a (left) and along b (right), with its conventional cell outlined. Polyhedra are drawn round Cr, Ga and S.

Volume 12.13 Å³/atom. Energy +31.9 meV/atom above DFT's lowest, where the learned potential had +32.2 above its own lowest of these.
On the final k-mesh, 4×4×3, the largest force is 0.024 eV/Å.
The gap is 3.03 eV, and the smallest direct one 3.06 eV.
The valence top lies at k = (0.500, 0.500, 0.000) in the calculated cell's axes in the up spin, and is 58% Cr d and 41% O p. Its inverse masses along x, y and z are 0.14, 0.09 and 0.06 per electron mass.
The conduction bottom lies at k = (0.500, -0.250, 0.333) in the calculated cell's axes in the up spin, and is 75% Cr d, 12% O p, 5% O s and 3% Ga s. Its inverse masses along x, y and z are 0.17, 0.08 and 0.24 per electron mass.
The net moment's size is 6.00 μB for the 34 atoms, with Cr 2.66 in the atoms' spheres.
The relaxation and the bands in r²SCAN+rVV10 took 2979 s on 16 CPU cores (AMD EPYC).
The density of states per eV and atom, smeared by 0.1 eV, against the energy in eV from the valence top. An orbital's share counts only what lies in the atoms' spheres. Energies with no states are left out. Columns: total, O s, O p, S p, Cr d, Ga s, up, down.
-8.0: 0.59 0.05 0.30 0.06 0.02 0.00 0.30 0.29
-7.8: 0.71 0.06 0.36 0.08 0.01 0.00 0.35 0.36
-7.6: 0.63 0.05 0.32 0.07 0.01 0.00 0.30 0.32
-7.4: 0.34 0.03 0.17 0.04 0.00 0.00 0.16 0.17
-7.2: 0.47 0.04 0.23 0.05 0.00 0.00 0.23 0.24
-7.0: 0.29 0.03 0.15 0.03 0.00 0.00 0.14 0.16
-6.8: 0.23 0.02 0.11 0.03 0.00 0.00 0.11 0.11
-6.6: 0.07 0.01 0.03 0.01 0.00 0.00 0.03 0.04
-6.2: 0.11 0.01 0.06 0.01 0.00 0.00 0.07 0.04
-6.0: 0.17 0.02 0.08 0.01 0.00 0.00 0.07 0.10
-5.8: 0.01 0.00 0.00 0.00 0.00 0.00 0.00 0.00
-5.6: 0.02 0.00 0.01 0.00 0.00 0.00 0.02 0.00
-5.4: 0.19 0.01 0.11 0.00 0.00 0.00 0.12 0.07
-5.2: 0.40 0.01 0.23 0.00 0.01 0.01 0.22 0.18
-5.0: 0.48 0.01 0.28 0.00 0.02 0.00 0.28 0.20
-4.8: 0.62 0.01 0.37 0.00 0.02 0.00 0.33 0.29
-4.6: 0.67 0.01 0.41 0.00 0.02 0.00 0.32 0.35
-4.4: 0.66 0.01 0.41 0.00 0.01 0.00 0.31 0.35
-4.2: 0.67 0.01 0.42 0.00 0.01 0.00 0.33 0.34
-4.0: 0.75 0.01 0.49 0.00 0.01 0.00 0.38 0.37
-3.8: 0.78 0.01 0.52 0.00 0.01 0.00 0.40 0.38
-3.6: 0.83 0.01 0.56 0.00 0.01 0.00 0.41 0.42
-3.4: 0.77 0.01 0.53 0.00 0.01 0.00 0.38 0.39
-3.2: 0.72 0.01 0.50 0.00 0.01 0.00 0.36 0.36
-3.0: 0.63 0.01 0.44 0.00 0.01 0.00 0.29 0.34
-2.8: 0.41 0.00 0.28 0.00 0.01 0.00 0.22 0.18
-2.6: 0.36 0.00 0.24 0.00 0.02 0.00 0.19 0.17
-2.4: 0.40 0.00 0.27 0.00 0.03 0.00 0.26 0.15
-2.2: 0.59 0.00 0.42 0.00 0.03 0.00 0.32 0.27
-2.0: 0.69 0.00 0.50 0.00 0.03 0.00 0.32 0.37
-1.8: 0.84 0.00 0.63 0.00 0.02 0.00 0.39 0.44
-1.6: 0.92 0.00 0.71 0.00 0.02 0.00 0.44 0.48
-1.4: 0.69 0.00 0.54 0.00 0.01 0.00 0.33 0.36
-1.2: 0.42 0.00 0.32 0.00 0.02 0.00 0.19 0.23
-1.0: 0.26 0.00 0.18 0.00 0.03 0.00 0.17 0.09
-0.8: 0.26 0.00 0.19 0.00 0.02 0.00 0.10 0.17
-0.6: 0.24 0.00 0.11 0.00 0.09 0.00 0.15 0.10
-0.4: 0.27 0.00 0.08 0.00 0.16 0.00 0.27 0.00
-0.2: 0.27 0.00 0.09 0.00 0.15 0.00 0.27 0.00
0.0: 0.19 0.00 0.07 0.00 0.10 0.00 0.19 0.00
0.2: 0.01 0.00 0.00 0.00 0.00 0.00 0.01 0.00
3.0: 0.12 0.00 0.01 0.00 0.08 0.00 0.12 0.00
3.2: 0.31 0.01 0.04 0.00 0.23 0.00 0.31 0.00
3.4: 0.15 0.01 0.02 0.00 0.11 0.00 0.15 0.00
3.6: 0.14 0.00 0.01 0.00 0.10 0.00 0.00 0.14
3.8: 0.44 0.00 0.02 0.00 0.34 0.00 0.00 0.44
4.0: 0.30 0.00 0.02 0.00 0.23 0.00 0.00 0.30
4.2: 0.11 0.01 0.01 0.00 0.07 0.01 0.00 0.11
4.4: 0.25 0.01 0.02 0.00 0.17 0.01 0.00 0.25
4.6: 0.28 0.02 0.03 0.00 0.16 0.04 0.05 0.23
4.8: 0.16 0.01 0.03 0.00 0.02 0.08 0.09 0.07
5.0: 0.08 0.01 0.01 0.00 0.02 0.04 0.01 0.07
5.2: 0.01 0.00 0.00 0.00 0.00 0.01 0.00 0.01
5.4: 0.03 0.00 0.01 0.00 0.00 0.02 0.02 0.01
5.6: 0.19 0.02 0.03 0.01 0.01 0.15 0.11 0.08
5.8: 0.08 0.01 0.01 0.00 0.00 0.06 0.02 0.06
7.0: 0.01 0.00 0.00 0.00 0.00 0.00 0.01 0.00
7.2: 0.15 0.01 0.02 0.01 0.00 0.01 0.09 0.06
7.4: 0.15 0.01 0.02 0.01 0.00 0.02 0.07 0.09
7.6: 0.13 0.01 0.02 0.01 0.00 0.01 0.07 0.06
7.8: 0.15 0.02 0.02 0.01 0.00 0.01 0.07 0.08
8.0: 0.22 0.02 0.04 0.01 0.00 0.01 0.13 0.10
8.2: 0.33 0.03 0.06 0.02 0.00 0.00 0.17 0.16
8.4: 0.36 0.03 0.07 0.03 0.00 0.00 0.19 0.17
8.6: 0.49 0.03 0.10 0.04 0.00 0.00 0.25 0.24
8.8: 0.56 0.03 0.12 0.05 0.00 0.00 0.29 0.27
9.0: 0.63 0.03 0.15 0.06 0.01 0.00 0.32 0.30
9.2: 0.71 0.03 0.17 0.08 0.01 0.00 0.36 0.35
9.4: 0.71 0.03 0.18 0.08 0.01 0.01 0.35 0.36
9.6: 0.66 0.02 0.17 0.08 0.01 0.01 0.32 0.34
9.8: 0.60 0.02 0.16 0.07 0.01 0.01 0.30 0.30
10.0: 0.58 0.02 0.16 0.06 0.01 0.02 0.28 0.30
10.2: 0.43 0.01 0.12 0.04 0.01 0.02 0.20 0.23
10.4: 0.36 0.01 0.09 0.03 0.01 0.04 0.18 0.18
10.6: 0.32 0.01 0.08 0.02 0.00 0.06 0.14 0.18
10.8: 0.25 0.00 0.06 0.01 0.00 0.02 0.12 0.12
11.0: 0.29 0.01 0.06 0.01 0.00 0.02 0.15 0.15

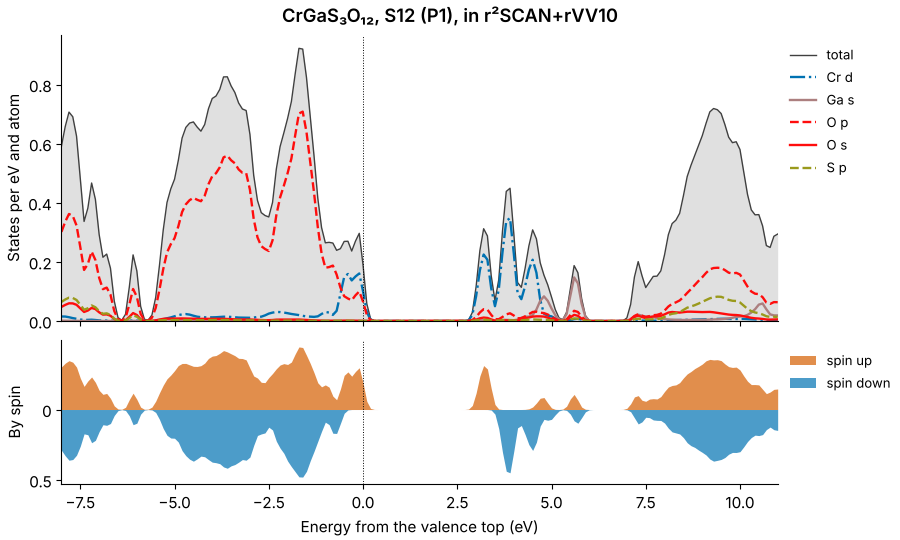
Density of states of S12, smeared by 0.1 eV. The gap on the k-mesh is 3.03 eV. The valence top has most weight on Cr d, and the conduction bottom on Cr d. No bands along a path were calculated for this cell of 34 atoms.
